# The statistical mechanics of KRbTa3AuO9

The nominal charges in KRbTa3AuO9 are K +1, Rb +1, Ta +5, Au +1 and O -2. This works out the orderings within each of its polymorphs, which polymorph is lowest at each temperature, and whether it would split into other compounds. These energies come from a learned interatomic potential, not from DFT, and are for static structures at zero pressure. Heights are in meV per atom above the lowest state that the search found. A structure is given by its space group, its conventional cell in Å and degrees, and one atom of each site, with its Wyckoff position and fractional coordinates. Wave vectors and meshes refer to the primitive cell that was calculated, which isn't always the one printed. An atom's neighbours are those within 1.2 times the distance of its nearest, with each distance scaled by the two atoms' covalent radii, and any within the sum of those radii.

## Exchanges

The energy in eV to exchange two atoms and relax, from the cheapest to the dearest exchange tried:
In S1, in a cell of 60 atoms: K with Rb, 0.04 to 0.13; K with Ta, 3.57 to 9.24; K with Au, 0.41 to 1.33; Rb with Ta, 4.06 to 7.84; Rb with Au, 0.57 to 1.23; Ta with Au, 6.53 to 9.35.
In S31, in a cell of 60 atoms: K with Rb, -0.03 to 0.11; K with Ta, 5.01 to 7.95; K with Au, 0.14 to 0.73; Rb with Ta, 3.99 to 10.65; Rb with Au, 0.25 to 1.05; Ta with Au, 4.13 to 10.63.
In S34, in a cell of 60 atoms: K with Rb, -0.01 to 0.08; K with Ta, 5.12 to 11.07; K with Au, 0.15 to 0.73; Rb with Ta, 4.91 to 10.56; Rb with Au, 0.26 to 0.97; Ta with Au, 4.27 to 10.45.
In S35, in a cell of 60 atoms: K with Rb, -0.01 to 0.13; K with Ta, 4.56 to 10.95; K with Au, 0.07 to 0.68; Rb with Ta, 3.28 to 8.00; Rb with Au, 0.26 to 1.04; Ta with Au, 4.65 to 10.15.
In S36, in a cell of 60 atoms: K with Rb, -0.01 to 0.13; K with Ta, 4.39 to 10.04; K with Au, 0.17 to 0.75; Rb with Ta, 5.00 to 10.34; Rb with Au, 0.19 to 0.95; Ta with Au, 5.79 to 10.03.
In S38, in a cell of 60 atoms: K with Rb, -0.02 to 0.13; K with Ta, 3.79 to 10.16; K with Au, 0.13 to 0.66; Rb with Ta, 5.00 to 10.84; Rb with Au, 0.17 to 1.05; Ta with Au, 4.71 to 10.01.
In S40, in a cell of 60 atoms: K with Rb, -0.03 to 0.13; K with Ta, 5.46 to 10.25; K with Au, 0.09 to 0.72; Rb with Ta, 4.66 to 8.37; Rb with Au, 0.13 to 1.10; Ta with Au, 4.51 to 10.01.
In S42, in a cell of 60 atoms: K with Rb, -0.04 to 0.12; K with Ta, 3.86 to 7.52; K with Au, 0.09 to 0.70; Rb with Ta, 3.92 to 7.71; Rb with Au, 0.12 to 0.98; Ta with Au, 4.74 to 10.48.
In S43, in a cell of 60 atoms: K with Rb, -0.03 to 0.13; K with Ta, 3.83 to 10.27; K with Au, 0.09 to 0.65; Rb with Ta, 5.36 to 9.49; Rb with Au, 0.13 to 0.91; Ta with Au, 4.15 to 10.18.
In S45, in a cell of 60 atoms: K with Rb, 0.08 to 0.11; K with Ta, 3.68 to 7.27; K with Au, -0.04 to 0.60; Rb with Ta, 5.71 to 10.15; Rb with Au, 0.37 to 0.80; Ta with Au, 4.32 to 10.41.
In S48, in a cell of 60 atoms: K with Rb, -0.10 to 0.04; K with Ta, 4.90 to 9.00; K with Au, 0.13 to 0.82; Rb with Ta, 4.92 to 12.01; Rb with Au, 0.17 to 1.03; Ta with Au, 5.66 to 10.46.
In S49, in a cell of 60 atoms: K with Rb, -0.10 to 0.13; K with Ta, 4.25 to 7.67; K with Au, 0.20 to 0.78; Rb with Ta, 4.44 to 11.11; Rb with Au, 0.15 to 0.95; Ta with Au, 4.42 to 10.50.
In S1900, in a cell of 60 atoms: K with Rb, 0.00 to 0.02; K with Ta, 4.28 to 6.17; K with Au, 0.03 to 0.06; Rb with Ta, 2.87 to 5.53; Rb with Au, 0.04 to 0.08; Ta with Au, 2.55 to 6.30.

## Framework F1

Framework F1 was taken from state S1. In its cell of 60 atoms, K, Rb and Au share sites, which gives 34650 arrangements. With the shared sites taken as alike it has space group P-1, and 2 symmetry operations map the cell on itself. 2065 distinct ones were relaxed. A lattice cluster expansion proposed most of them, by importance sampling, but every energy is the potential's own. In 1861 the atoms left the framework as they relaxed. Most random orderings don't keep this framework.

At 300 K, kT = 0.02585 eV. For F1, the 10 largest terms g exp(−ΔE/kT), with ΔE in eV for the cell of 60 atoms above its lowest ordering, and g the number of arrangements that an ordering stands for:
2 × exp(−0.0005/0.02585) = 1.959
1 × exp(−0.0000/0.02585) = 1
2 × exp(−0.0422/0.02585) = 0.3912
2 × exp(−0.0422/0.02585) = 0.3903
2 × exp(−0.0423/0.02585) = 0.3894
2 × exp(−0.0469/0.02585) = 0.3257
2 × exp(−0.0469/0.02585) = 0.3257
2 × exp(−0.0471/0.02585) = 0.3234
2 × exp(−0.0674/0.02585) = 0.1473
2 × exp(−0.0716/0.02585) = 0.1255
The other 2055 orderings add 1.286.
Z = 6.663, so F = −kT ln Z = -0.0490 eV for the cell, or -0.82 meV/atom. The mean ΔE is 0.0367 eV, so S = ln Z + ⟨ΔE⟩/kT = 1.897 + 1.422 = 3.318 k for the cell, against ln 34650 = 10.453 k for a random arrangement.

At 900 K, kT = 0.07756 eV. For F1, the 10 largest terms g exp(−ΔE/kT), with ΔE in eV for the cell of 60 atoms above its lowest ordering, and g the number of arrangements that an ordering stands for:
2 × exp(−0.0005/0.07756) = 1.986
2 × exp(−0.0422/0.07756) = 1.161
2 × exp(−0.0422/0.07756) = 1.16
2 × exp(−0.0423/0.07756) = 1.159
2 × exp(−0.0469/0.07756) = 1.092
2 × exp(−0.0469/0.07756) = 1.092
2 × exp(−0.0471/0.07756) = 1.09
1 × exp(−0.0000/0.07756) = 1
2 × exp(−0.0674/0.07756) = 0.8383
2 × exp(−0.0716/0.07756) = 0.7947
The other 2055 orderings add 31.42.
Z = 42.8, so F = −kT ln Z = -0.2913 eV for the cell, or -4.86 meV/atom. The mean ΔE is 0.1371 eV, so S = ln Z + ⟨ΔE⟩/kT = 3.756 + 1.767 = 5.524 k for the cell, against ln 34650 = 10.453 k for a random arrangement.

For F1 against temperature: the mean energy and the free energy of the arrangements (meV/atom above the lowest state, without vibrations), their entropy and heat capacity (k per atom), the lowest ordering's share, and the Warren–Cowley parameters of nearest shared sites (K-Rb, K-Au, Rb-Au), which are negative where unlike neighbours are commoner than by chance. Where the atoms' sizes differ much, that shell can miss the longer bonds, and since the parameters are normalised by the overall composition they can then pass their usual bounds. An ordering's symmetry copies count as arrangements here. A random arrangement's entropy is 0.174 k per atom.
100 K: E 0.0, F -0.2, S 0.021, C 0.011, lowest 34%, α -0.76 1.00 1.00; 65% has left the framework
200 K: E +0.3, F -0.4, S 0.039, C 0.039, lowest 24%, α -0.78 1.00 1.00; 66% has left the framework
300 K: E +0.6, F -0.8, S 0.055, C 0.041, lowest 15%, α -0.78 1.00 1.00; 66% has left the framework
450 K: E +1.1, F -1.6, S 0.071, C 0.035, lowest 7.9%, α -0.74 0.98 0.99; 67% has left the framework
600 K: E +1.5, F -2.6, S 0.080, C 0.031, lowest 4.8%, α -0.70 0.93 0.96; 68% has left the framework
750 K: E +1.9, F -3.7, S 0.087, C 0.029, lowest 3.2%, α -0.66 0.86 0.91; 69% has left the framework
900 K: E +2.3, F -4.9, S 0.092, C 0.030, lowest 2.3%, α -0.61 0.79 0.86; 71% has left the framework
1050 K: E +2.7, F -6.1, S 0.097, C 0.030, lowest 1.8%, α -0.57 0.71 0.80; 72% has left the framework
1200 K: E +3.1, F -7.4, S 0.101, C 0.031, lowest 1.4%, α -0.52 0.63 0.74; 74% has left the framework
1500 K: E +3.9, F -10.1, S 0.108, C 0.032, lowest 0.9%, α -0.44 0.49 0.63; 76% has left the framework; 2.3% rests on samples worth 9 independent ones
1800 K: E +4.7, F -12.9, S 0.114, C 0.032, lowest 0.7%, α -0.37 0.37 0.54; 77% has left the framework; 4.2% rests on samples worth 12 independent ones

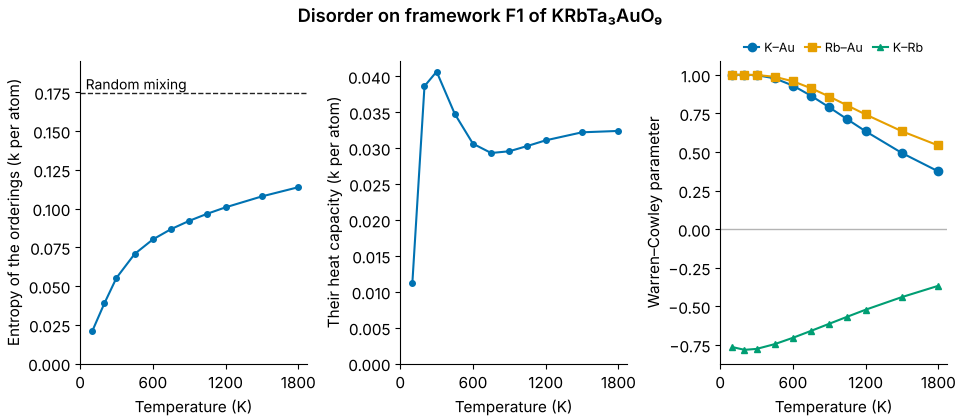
The orderings of framework F1 in equilibrium, without vibrations. Their entropy is 0.055 k per atom at 300 K and 0.092 at 900 K, against 0.174 for random mixing. A negative Warren–Cowley parameter means that unlike neighbours are commoner than by chance; up to 77% of the weight is on orderings that left the framework.

The lowest ordering of F1:
P-1; a 9.485, b 9.906, c 11.619, α 101.9, β 90.0, γ 118.5
K 2i 0.725 0.180 0.914
K 2i 0.944 0.849 0.352
Rb 2i 0.813 0.565 0.040
Rb 2i 0.579 0.482 0.749
Ta 2i 0.027 0.556 0.734
Ta 2i 0.409 0.826 0.787
Ta 2i 0.325 0.152 0.953
Ta 2i 0.049 0.100 0.134
Ta 2i 0.270 0.543 0.535
Ta 2i 0.343 0.190 0.405
Au 2i 0.566 0.125 0.611
Au 2i 0.215 0.887 0.568
O 2i 0.898 0.051 0.989
O 2i 0.911 0.426 0.826
O 2i 0.867 0.492 0.596
O 2i 0.992 0.737 0.790
O 2i 0.578 0.959 0.686
O 2i 0.769 0.335 0.155
O 2i 0.761 0.748 0.924
O 2i 0.546 0.281 0.528
O 2i 0.442 0.131 0.088
O 2i 0.371 0.993 0.850
O 2i 0.487 0.326 0.923
O 2i 0.461 0.663 0.674
O 2i 0.226 0.722 0.638
O 2i 0.214 0.053 0.495
O 2i 0.180 0.113 0.273
O 2i 0.319 0.376 0.476
O 2i 0.880 0.567 0.363
O 2i 0.141 0.094 0.838
K has 5 or 6 O at 2.59–2.96 Å; Rb has 5 or 6 O at 2.68–3.20 Å (uncounted ones from 3.23); Ta has 6 O at 1.79–2.34 Å; Au has 2 O at 2.00–2.06 Å.
Volume 15.54 Å³/atom. Energy 0.0 meV/atom.

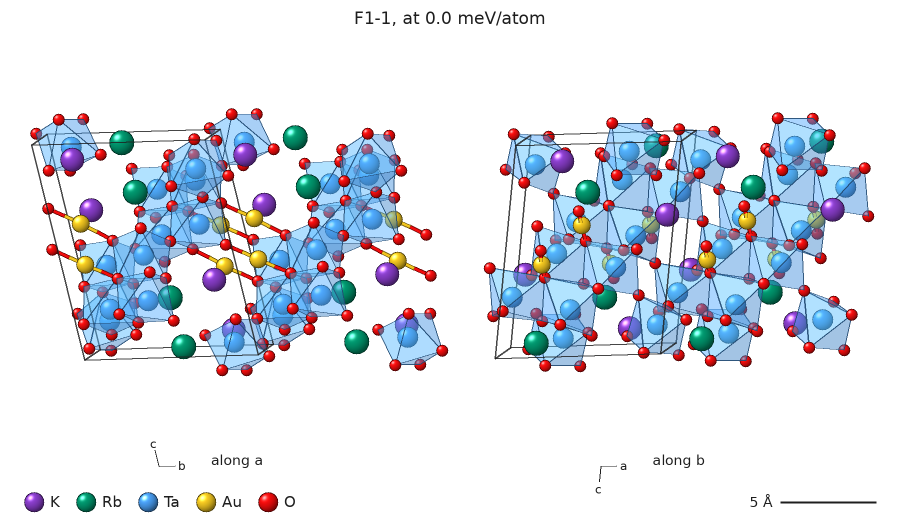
F1-1, at 0.0 meV/atom, seen along a (left) and along b (right), with its conventional cell outlined. Polyhedra are drawn round Ta, and the bonds of K and Rb are left out.

The special quasirandom structure of F1, relaxed:
P1; a 9.521, b 10.002, c 11.408, α 101.6, β 90.8, γ 117.4
K 0.591 0.188 0.696
K 0.230 0.162 0.407
K 0.131 0.159 0.688
K 0.884 0.816 0.309
Rb 0.570 0.834 0.089
Rb 0.246 0.497 0.997
Rb 0.085 0.502 0.256
Rb 0.750 0.821 0.575
Ta 0.479 0.459 0.271
Ta 0.596 0.187 0.210
Ta 0.400 0.812 0.791
Ta 0.185 0.866 0.066
Ta 0.822 0.141 0.932
Ta 0.935 0.879 0.866
Ta 0.722 0.442 0.466
Ta 0.511 0.543 0.737
Ta 0.134 0.795 0.588
Ta 0.266 0.536 0.537
Ta 0.056 0.120 0.126
Ta 0.850 0.189 0.408
Au 0.446 0.885 0.399
Au 0.007 0.460 0.765
Au 0.783 0.554 0.979
Au 0.504 0.341 0.972
O 0.848 0.967 0.008
O 0.494 0.597 0.188
O 0.374 0.505 0.407
O 0.256 0.287 0.199
O 0.621 0.047 0.319
O 0.429 0.647 0.852
O 0.014 0.257 0.043
O 0.268 0.720 0.476
O 0.292 0.832 0.924
O 0.394 0.017 0.153
O 0.160 0.706 0.124
O 0.798 0.340 0.316
O 0.171 0.622 0.681
O 0.861 0.299 0.853
O 0.700 0.159 0.074
O 0.602 0.980 0.847
O 0.973 0.743 0.955
O 0.754 0.287 0.525
O 0.342 0.919 0.693
O 0.552 0.336 0.140
O 0.618 0.484 0.596
O 0.727 0.709 0.798
O 0.468 0.377 0.812
O 0.138 0.034 0.977
O 0.516 0.287 0.351
O 0.130 0.930 0.508
O 0.036 0.853 0.727
O 0.935 0.612 0.513
O 0.310 0.409 0.625
O 0.085 0.960 0.182
O 0.686 0.573 0.367
O 0.906 0.039 0.809
O 0.934 0.134 0.257
O 0.063 0.376 0.464
O 0.886 0.067 0.485
O 0.470 0.699 0.649
K has 4 to 6 O at 2.49–3.05 Å (uncounted ones from 3.05); Rb has 4 to 7 O at 2.56–3.08 Å; Ta has 6 O at 1.77–2.35 Å; Au has 1 or 2 O at 1.98–2.11 Å; Au–Au contacts of 2.52 Å.
Volume 15.63 Å³/atom. Energy +37.2 meV/atom.

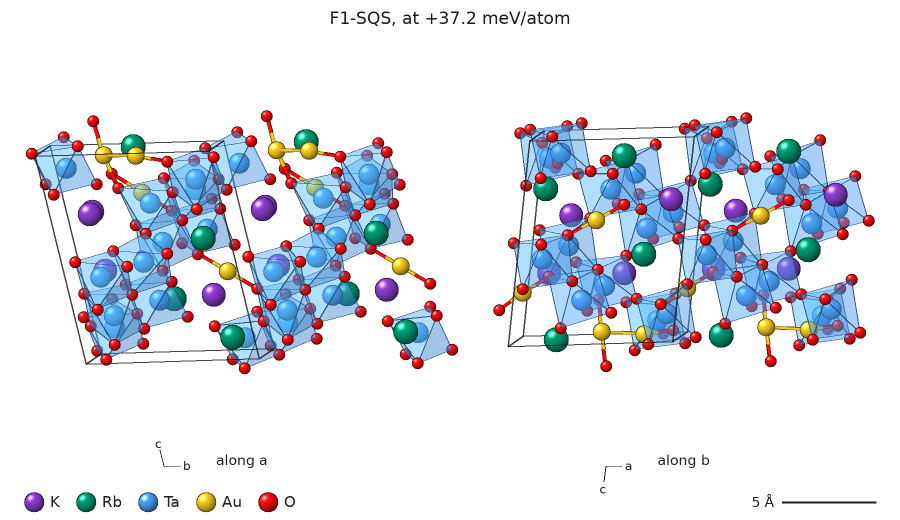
F1-SQS, at +37.2 meV/atom, seen along a (left) and along b (right), with its conventional cell outlined. Polyhedra are drawn round Ta, and the bonds of K and Rb are left out.

## Framework F2

Framework F2 was taken from state S1900. In its cell of 60 atoms, K, Rb and Au share sites, which gives 34650 arrangements. With the shared sites taken as alike it has space group Pm-3m, and 192 symmetry operations map the cell on itself. Symmetry leaves 805 distinct ones, and all were relaxed.

The lowest ordering of F2:
P1; a 7.984, b 7.995, c 11.914, α 90.0, β 90.0, γ 90.1
K 0.003 0.997 0.668
K 0.002 0.998 0.333
K 0.503 0.997 0.668
K 0.503 0.997 0.333
Rb 0.002 0.498 0.668
Rb 0.002 0.499 0.332
Rb 0.502 0.498 0.668
Rb 0.502 0.499 0.332
Ta 0.258 0.745 0.165
Ta 0.257 0.241 0.165
Ta 0.256 0.746 0.501
Ta 0.256 0.243 0.501
Ta 0.258 0.240 0.836
Ta 0.258 0.744 0.837
Ta 0.758 0.745 0.165
Ta 0.757 0.241 0.166
Ta 0.756 0.746 0.501
Ta 0.756 0.242 0.501
Ta 0.757 0.240 0.836
Ta 0.758 0.744 0.837
Au 0.004 0.998 0.000
Au 0.004 0.493 0.001
Au 0.503 0.998 0.001
Au 0.505 0.494 0.000
O 0.245 0.766 0.000
O 0.246 0.248 0.999
O 0.247 0.003 0.169
O 0.248 0.503 0.160
O 0.998 0.755 0.164
O 0.998 0.252 0.164
O 0.248 0.251 0.332
O 0.248 0.754 0.331
O 0.998 0.757 0.499
O 0.248 0.003 0.499
O 0.998 0.249 0.499
O 0.249 0.504 0.499
O 0.248 0.251 0.667
O 0.248 0.755 0.667
O 0.248 0.002 0.830
O 0.998 0.250 0.834
O 0.998 0.755 0.834
O 0.248 0.503 0.838
O 0.744 0.766 0.999
O 0.743 0.247 0.999
O 0.748 0.003 0.169
O 0.747 0.504 0.160
O 0.498 0.756 0.165
O 0.498 0.251 0.165
O 0.748 0.251 0.332
O 0.748 0.755 0.331
O 0.498 0.757 0.499
O 0.748 0.003 0.499
O 0.498 0.249 0.499
O 0.749 0.504 0.499
O 0.748 0.250 0.667
O 0.748 0.755 0.667
O 0.748 0.002 0.830
O 0.498 0.251 0.833
O 0.498 0.755 0.834
O 0.748 0.503 0.838
K has 12 O at 2.75–2.87 Å; Rb has 12 O at 2.79–2.89 Å; Ta has 6 O at 1.90–2.11 Å; Au has 12 O at 2.68–3.01 Å.
Volume 12.68 Å³/atom. Energy +73.3 meV/atom.

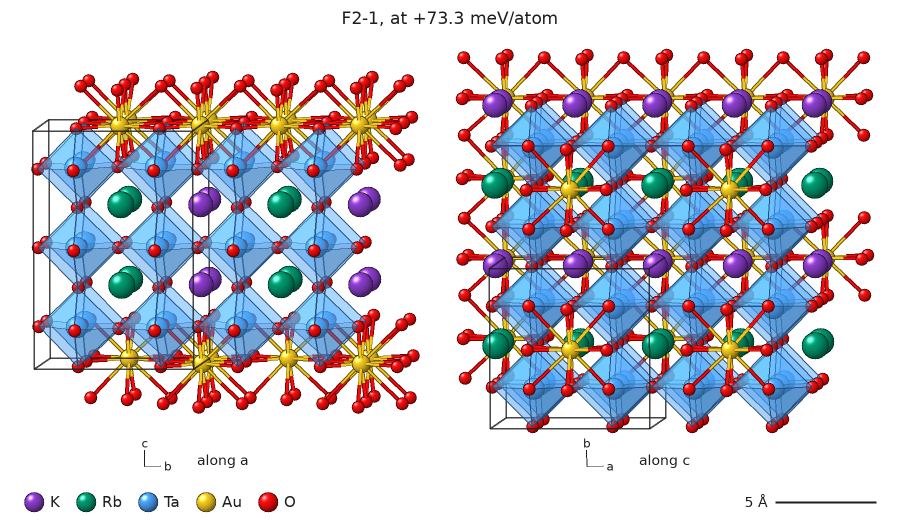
F2-1, at +73.3 meV/atom, seen along a (left) and along c (right), with its conventional cell outlined. Polyhedra are drawn round Ta, and the bonds of K and Rb are left out.

The special quasirandom structure of F2, relaxed:
P1; a 7.951, b 7.993, c 11.945, α 89.9, β 89.9, γ 90.0
K 0.997 0.496 0.332
K 0.998 0.997 0.332
K 0.498 0.497 0.000
K 0.497 0.998 0.334
Rb 0.999 0.998 0.000
Rb 0.999 0.498 0.001
Rb 0.499 0.998 0.998
Rb 0.498 0.498 0.665
Ta 0.748 0.741 0.828
Ta 0.747 0.243 0.828
Ta 0.743 0.741 0.496
Ta 0.746 0.239 0.498
Ta 0.746 0.243 0.165
Ta 0.744 0.743 0.165
Ta 0.245 0.742 0.828
Ta 0.243 0.244 0.828
Ta 0.244 0.741 0.496
Ta 0.242 0.241 0.498
Ta 0.248 0.243 0.165
Ta 0.247 0.743 0.166
Au 0.997 0.499 0.660
Au 0.998 0.990 0.665
Au 0.498 0.490 0.336
Au 0.495 0.996 0.666
O 0.748 0.751 0.002
O 0.748 0.252 0.002
O 0.754 0.003 0.829
O 0.746 0.503 0.838
O 0.001 0.752 0.837
O 0.001 0.254 0.838
O 0.763 0.267 0.668
O 0.762 0.741 0.667
O 0.001 0.734 0.497
O 0.772 0.001 0.506
O 0.000 0.269 0.498
O 0.731 0.502 0.491
O 0.749 0.244 0.337
O 0.750 0.761 0.336
O 0.749 0.003 0.170
O 0.001 0.253 0.172
O 0.001 0.751 0.171
O 0.748 0.502 0.173
O 0.253 0.751 0.002
O 0.253 0.253 0.002
O 0.249 0.003 0.829
O 0.256 0.503 0.838
O 0.501 0.756 0.829
O 0.502 0.251 0.831
O 0.241 0.265 0.667
O 0.242 0.743 0.667
O 0.501 0.775 0.509
O 0.231 0.001 0.505
O 0.501 0.227 0.511
O 0.270 0.502 0.491
O 0.253 0.246 0.337
O 0.252 0.761 0.336
O 0.251 0.003 0.170
O 0.500 0.254 0.171
O 0.500 0.753 0.170
O 0.253 0.502 0.173
K has 12 O at 2.69–3.01 Å; Rb has 12 O at 2.76–2.91 Å; Ta has 6 O at 1.91–2.11 Å; Au has 12 O at 2.57–3.09 Å.
Volume 12.65 Å³/atom. Energy +74.3 meV/atom.

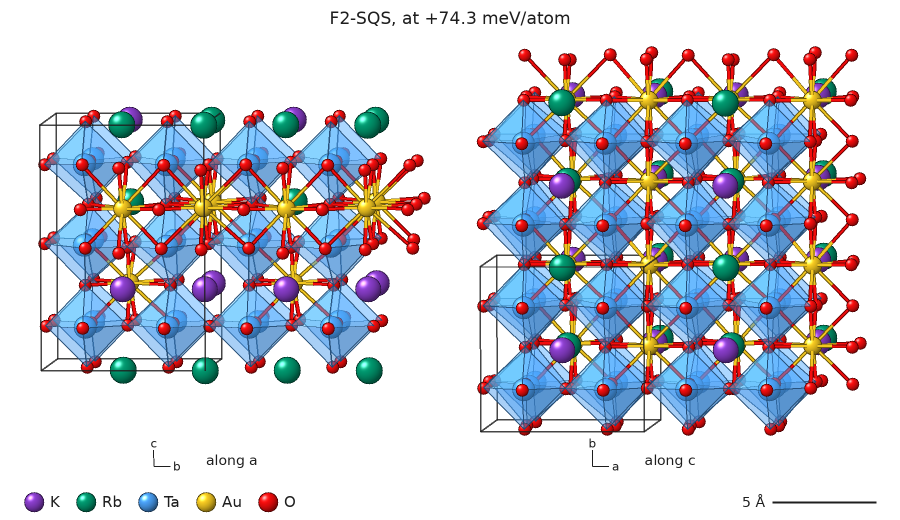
F2-SQS, at +74.3 meV/atom, seen along a (left) and along c (right), with its conventional cell outlined. Polyhedra are drawn round Ta, and the bonds of K and Rb are left out.

## Competing phases

461 phases of these elements were relaxed in the same potential. They are known or predicted structures, some with an element swapped. The lowest mixture of them with the composition KRbTa3AuO9, by shares of the atoms, with formation energies in eV per atom:
0.0556 of Au2O3 (Fdd2), -0.0250
0.5667 of K2Ta4O11 (R-3c), -2.9929
0.3333 of RbTaO3 (C2/m), -2.8331
0.0444 of Au (Fm-3m), 0.0000
The mixture's formation energy is -2.6417 and that of the lowest state of KRbTa3AuO9 is -2.5832 eV per atom, so the crystal lies 58.5 meV/atom above the mixture at 0 K, without zero-point energy. At 0 K in this potential, KRbTa3AuO9 is unstable against decomposition into Au2O3, K2Ta4O11, RbTaO3 and Au. A competing phase that the list lacks would raise that height.

Other phases, with the space group that each started in, its formation energy in eV per atom and its height in meV per atom above that mixture's plane, which isn't unique, as the mixture has fewer phases than elements:
RbTa5O13 (Pbcm) -3.021, 0
RbTaO3 (R3m) -2.831, +2
RbTaO3 (Pm-3m) -2.831, +2
Au (P63/mmc) 0.009, +8
Au (Cmcm) 0.009, +8
RbTaO3 (P-1) -2.824, +9
Rb4Ta11O30 (R-3m) -2.926, +15
KTaO3 (Pm-3m) -2.907, +19
KTa5O13 (Pbcm) -3.022, +24
RbAuO2 (Cmcm) -0.826, +30
Rb8Ta6O19 (I4/m) -2.739, +40
O2 (C2/m) 0.000, +42
Ta2O5 (C2/c) -3.044, +43
O2 (P41212) 0.003, +44
K9Ta10O30 (P-1) -2.854, +54
Rb3Ta8O21 (P63/mcm) -2.961, +55
RbAuO2 (C2/m) -0.798, +57
KTa3O8 (Cmcm) -2.957, +63
Ta2O5 (C2) -3.023, +65
Ta2O5 (Pmmn) -3.022, +65
KTa3O8 (C2/c) -2.954, +67
RbTa3O8 (C2/c) -2.913, +69
AuO (C2/c) 0.049, +70
AuO (P21/c) 0.049, +70
Ta2O5 (P2/m) -3.015, +72
RbAu2O4 (I41/a) -0.421, +80
KTaO3 (C2/m) -2.846, +81
Au3O4 (P21/c) 0.062, +85
AuO (I41/a) 0.075, +96
K3Ta8O21 (P63/mcm) -2.957, +103
K6Ta11O30 (Amm2) -2.896, +121
KAuO2 (Pmmm) -0.850, +122
KAuO2 (C2/m) -0.839, +133
KAuO2 (Cmcm) -0.837, +135
KAu2O4 (I41/a) -0.431, +136
K4Ta3O10 (I4/mmm) -2.660, +149
RbTa2O6 (Imma) -2.623, +154
Rb3TaO8 (I-42m) -1.595, +159
RbO8 (P1) -0.241, +167
Ta3O8 (Pmma) -2.773, +177
Ta12O29 (C2/m) -2.981, +181
RbO8 (C2) -0.226, +182
RbO8 (Cm) -0.226, +182
K3Ta2O7 (I4/mmm) -2.567, +192
Rb3TaO4 (Pnma) -2.409, +201
Rb2O9 (P21/c) -0.422, +219
RbO2 (I4/mmm) -0.915, +225
KO8 (P1) -0.234, +226
RbO2 (P21/m) -0.912, +228
RbO2 (I4/mmm) -0.912, +228
RbO3 (P21/c) -0.631, +235
RbO4 (P21/c) -0.461, +240
KO8 (Cm) -0.214, +246
KO8 (C2) -0.200, +260
Ta5O12 (P1) -2.914, +264
RbO2 (Cmmm) -0.875, +266
KRbO6 (C2/m) -0.648, +276
RbAuO (I4/mmm) -0.846, +280
K2RbTaO4 (P-1) -2.443, +284
K2O9 (P21/c) -0.427, +299
KAu12 (I4/mmm) 0.012, +305
KO4 (Immm) -0.486, +308
KRb3O8 (I-42m) -0.870, +310
KRbO4 (C2/m) -0.908, +310
K4Ta2O7 (C2/m) -2.523, +317
Ta3O7 (I4/mmm) -2.914, +326
K3TaO4 (P-1) -2.448, +337
KRb2O6 (Immm) -0.851, +341
Rb2Au17 (R-3m) -0.004, +347
Rb2O3 (I-42d) -1.010, +350
Rb2O3 (R3c) -1.007, +353
KO3 (I4/mcm) -0.628, +354
K3TaO4 (Pmn21) -2.421, +365
Rb3AuO3 (C2/m) -1.083, +366
KO3 (Imm2) -0.613, +370
K3RbO8 (I4/mmm) -0.887, +370
Rb2O3 (I-43d) -0.988, +372
Rb3AuO3 (P42/mnm) -1.067, +382
KO2 (Immm) -0.906, +390
KO2 (C2/m) -0.903, +393
KO2 (I4/mmm) -0.903, +393
Rb2AuO2 (I4/mmm) -0.955, +397
KRb3O6 (R-3c) -1.007, +400
KO2 (P21/c) -0.894, +402
K3Au2O4 (Cmcm) -0.880, +407
KAuO (I4/mmm) -0.860, +422
Rb5TaO5 (C2/c) -2.069, +440
RbAu5 (P6/mmm) -0.091, +466
K3RbO6 (R-3c) -1.014, +486
Rb4AuO4 (I4/m) -1.013, +489
KRbAu10 (Pmmm) -0.105, +490
KAu5 (P6/mmm) -0.120, +514
RbO (Immm) -1.172, +518
KRb2O4 (Cc) -1.002, +519
RbO (Cmce) -1.169, +521
K3AuO3 (P21/c) -1.126, +522
K3AuO3 (P42/mnm) -1.112, +536
RbO (P-62m) -1.146, +544
K2O3 (I-43d) -0.999, +548
Rb2Ta15O32 (R-3) -2.886, +554
K2AuO2 (I4/mmm) -0.976, +563
K2Ta15O32 (R-3) -2.882, +577
K2RbO4 (Cc) -1.008, +580
Ta6O13 (C2/m) -2.814, +594
K5TaO5 (C2/c) -2.126, +595
Rb3AuO2 (P21/c) -1.086, +597
Rb3AuO2 (P21/c) -1.082, +601
KRbO2 (C2/c) -1.184, +622
Rb3AuO2 (P42/mnm) -1.055, +628
Rb2Au7 (R-3m) -0.091, +651
K4AuO4 (I4/m) -1.052, +658
K2Au7 (R-3m) -0.139, +707
KO (Cmce) -1.216, +707
KO (Immm) -1.215, +708
KO (P-62m) -1.196, +727
K2RbAuO2 (Pnnm) -1.104, +735
RbAu3 (C2/m) -0.087, +747
K5AuO4 (P4/n) -1.147, +772
TaO2 (I41/a) -2.818, +777
TaO2 (P21/c) -2.818, +778
TaO2 (I41/a) -2.816, +780
TaO2 (Pbca) -2.812, +784
K2RbAu9 (R-3m) -0.127, +786
K3AuO2 (P41212) -1.119, +797
KAu3 (R-3m) -0.145, +806
K3AuO2 (P42/mnm) -1.101, +815
Rb3Au7 (Cmmm) -0.133, +868
KRb2Au7 (Cmmm) -0.137, +911
KRb2Au7 (Amm2) -0.127, +922
Rb5Au3O2 (Pbam) -0.711, +967
K2RbAu7 (Cmmm) -0.121, +974
RbAu2 (P63/mmc) -0.111, +1001
K3Au7 (Cmmm) -0.127, +1015
RbAu2 (C2/m) -0.071, +1041
K3RbAu8 (P3m1) -0.162, +1068
KAu2 (P63/mmc) -0.182, +1087
KAu2 (Fd-3m) -0.178, +1090
KRb6O4 (P63mc) -1.050, +1132
Rb7Au5O2 (Immm) -0.543, +1132
Rb2O (Fm-3m) -1.090, +1149
Rb2O (Pnnm) -1.090, +1149
Rb2O (R-3m) -1.090, +1149
Rb2O (Pnma) -1.078, +1161
Rb2Au3 (Immm) -0.158, +1177
K5Au3O2 (Pbam) -0.734, +1177
Rb2Au3 (Cmce) -0.155, +1180
KRb5O3 (P2/m) -1.100, +1191
KTa8O14 (Pbam) -2.715, +1199
KRb3O2 (C2/m) -1.109, +1208
K2Rb5O4 (C2/m) -1.002, +1222
KRbO (Pnma) -1.134, +1261
KRbO (R-3m) -1.132, +1263
KRbAu3 (Imm2) -0.165, +1263
Rb11AuO5 (C2/m) -0.901, +1271
Rb5AuO2 (Cmcm) -0.799, +1298
Rb3Au4 (Cmcm) -0.132, +1299
Rb8Au2O3 (C2/m) -0.760, +1303
Rb3AuO (Pnma) -0.705, +1306
K5Rb7O6 (Amm2) -1.055, +1314
Rb3AuO (Pm-3m) -0.694, +1318
Rb3AuO (P63/mmc) -0.690, +1321
K3RbO2 (P-4m2) -1.151, +1322
K2Au3 (Cmce) -0.183, +1339
K2Au3 (Immm) -0.181, +1341
Rb10Au4O3 (I4/mmm) -0.626, +1345
K7Au5O2 (Immm) -0.554, +1354
Rb7Au3O2 (I4/mmm) -0.597, +1357
K2O (Fm-3m) -1.182, +1369
K2O (Pbca) -1.182, +1369
K2O (Immm) -1.182, +1369
Rb4Au2O (I4/mmm) -0.524, +1389
K5RbO3 (C2/m) -1.089, +1410
Rb5Au6 (Cmmm) -0.100, +1417
Rb12Au3O4 (Im-3) -0.697, +1420
Rb6Au4O (P4/mnc) -0.389, +1436
K3Rb4Au3O2 (Immm) -0.621, +1450
Rb12Au5O3 (P-62m) -0.548, +1461
K2RbAuO (I4/mcm) -0.731, +1467
Rb5Au3O (I4/mcm) -0.391, +1468
K3Au4 (Cmcm) -0.146, +1484
K5Rb2Au3O2 (I4/mmm) -0.643, +1506
Rb5O2 (C2/c) -0.874, +1522
RbAu (P63/mmc) -0.141, +1528
RbAu (Cmcm) -0.134, +1535
K3AuO (Pm-3m) -0.752, +1539
K5AuO2 (Cmcm) -0.844, +1545
RbAu (Pm-3m) -0.123, +1545
Rb7Au2O2 (C2/m) -0.581, +1550
K8Au2O3 (C2/m) -0.794, +1557
K10Au4O3 (I4/mmm) -0.672, +1574
K7Au3O2 (I4/mmm) -0.638, +1588
KRb5Au6 (Immm) -0.119, +1589
KRb4Au5 (P4/mmm) -0.120, +1595
Rb14Au6O3 (P3) -0.436, +1602
K3AuO (P63/mmc) -0.684, +1607
KRb3Au4 (Pmmm) -0.117, +1610
KRb7O3 (Cm) -0.861, +1620
K4Au2O (I4/mmm) -0.555, +1625
Rb8Au5O (I-4) -0.280, +1630
Rb7Au4O (C2/m) -0.319, +1632
Rb12AuO4 (Im-3) -0.724, +1642
Rb9Au3O2 (P-3m1) -0.501, +1651
K12Au3O4 (Im-3m) -0.760, +1652
Rb6Au3O (R-3) -0.353, +1654
Rb4AuO (Cmcm) -0.578, +1654
KRbAu2 (Amm2) -0.129, +1656
KRbAu2 (Fm-3m) -0.109, +1677
K3Rb2O2 (C2/m) -0.914, +1682
K6Au4O (P4/mnc) -0.384, +1695
Rb3O (P63/mcm) -0.801, +1713
Rb5Au4 (P21/c) -0.128, +1726
K3RbAu4 (R-3m) -0.110, +1734
Rb5Au4 (C2/m) -0.117, +1737
K4RbAu5 (P4/mmm) -0.114, +1742
TaAu5 (P4/mmm) -0.041, +1742
K8Au6O (R-3) -0.289, +1743
Rb12Au5O2 (C2/m) -0.366, +1746
KAu (P63/mmc) -0.145, +1758
KTa4O6 (P4/mmm) -2.503, +1758
KRb5O2 (Amm2) -0.805, +1767
Rb6Au5 (C2/m) -0.052, +1768
KAu (Cmcm) -0.133, +1770
KAu (Pm-3m) -0.113, +1790
Rb12Au7O (R-3) -0.215, +1790
K6AuO2 (C2/m) -0.755, +1790
Rb7Au3O (Cmcm) -0.324, +1804
K7Au2O2 (C2/m) -0.619, +1810
Rb4Au3 (R-3m) -0.091, +1816
KRb2O (Ama2) -0.810, +1821
Rb6Au2O (P21/c) -0.405, +1824
K7RbO3 (P3m1) -0.887, +1849
KRb7Au6 (R3) -0.078, +1863
K3Rb2Au4 (P21/c) -0.141, +1870
K3Rb3O2 (Pm) -0.814, +1875
K14Au6O3 (P3) -0.442, +1880
KRb3Au3 (R-3m) -0.082, +1892
K7Au4O (C2/m) -0.328, +1895
Rb7Au5 (C2/m) -0.048, +1899
Rb12Au6O (R-3) -0.200, +1910
K2RbO (P-1) -0.837, +1910
Rb3Au2 (I4/mmm) -0.090, +1912
Rb5AuO (C2/c) -0.476, +1914
K9Au3O2 (P-3m1) -0.537, +1915
K6Au3O (R-3) -0.367, +1921
K2Rb2Au3 (Cmmm) -0.098, +1943
Rb8Au3O (C222) -0.286, +1943
K2Rb5Au5 (R-3m) -0.078, +1947
KRb8Au6 (R-3) -0.072, +1962
K6Au5 (Immm) -0.105, +1970
Rb5Au3 (P4/ncc) -0.103, +1983
K5Au4 (P21/c) -0.130, +1984
K5RbO2 (Amm2) -0.822, +1984
KRb2Au2 (Immm) -0.110, +1986
K5Au4 (C2/m) -0.126, +1988
K4RbAu4 (P42/n) -0.062, +2000
K3O (P-1) -0.850, +2014
Rb8Au5 (C2/m) -0.035, +2019
K12Au5O2 (C2/m) -0.383, +2025
Rb4O (P2/c) -0.648, +2030
K3O (P63/mcm) -0.826, +2038
K3Rb3Au4 (Amm2) -0.099, +2043
K3Rb4O2 (C2/c) -0.716, +2045
K12Au7O (R-3) -0.224, +2062
K4Au3 (P-3) -0.108, +2066
KRb4Au3 (Pmm2) -0.078, +2067
K2RbAu2 (Immm) -0.109, +2081
Rb7Au4 (P-6m2) -0.041, +2083
K7Au3O (Cmcm) -0.339, +2086
K4Rb3O2 (C2/c) -0.726, +2087
TaAu4 (I4/mmm) -0.053, +2088
Rb6AuO (C2/m) -0.406, +2103
Rb8Au2O (C2/m) -0.324, +2108
K2Rb3Au3 (P63/mcm) -0.081, +2122
KRb12Au7 (R-3) -0.057, +2136
KRb3O (Pmma) -0.633, +2139
Rb9O2 (P21/m) -0.596, +2143
KRb8Au5 (C2/m) -0.036, +2143
K7Au5 (I4mm) -0.076, +2143
K5Rb5Au6 (Amm2) -0.082, +2150
K3Au2 (C2/c) -0.126, +2157
Rb2Au (I4/mmm) -0.067, +2159
K2Rb5Au4 (C2/m) -0.049, +2160
K3Au2 (Immm) -0.117, +2166
K8RbAu6 (R-3) -0.078, +2174
Rb2Au (I4/mcm) -0.047, +2178
K3Rb2Au3 (P63/mcm) -0.081, +2180
K6RbO2 (Ibam) -0.723, +2194
KRb8O2 (C2/m) -0.584, +2197
K12Au6O (R-3) -0.208, +2198
KRb3Au2 (C2/m) -0.084, +2219
K5AuO (C2/c) -0.503, +2221
K2Rb2O (Pbam) -0.644, +2222
K4Rb3Au4 (Immm) -0.057, +2237
K8Au3O (C222) -0.292, +2248
KRb12Au6 (Im-3) -0.053, +2255
K4RbAu3 (Cmmm) -0.061, +2259
K5Au3 (P4/ncc) -0.113, +2265
Rb7Au3 (P63mc) -0.040, +2297
K3RbO (P-1) -0.651, +2308
KRbAu (Cmcm) -0.066, +2314
KRb4O (I4/m) -0.542, +2324
KRb8Au4 (C2/m) -0.023, +2324
Rb5Au2 (C2/c) -0.050, +2334
KRb11Au5 (C2/m) -0.028, +2356
KRb6Au3 (P21/m) -0.027, +2356
K7Au4 (P-6m2) -0.054, +2368
K3RbAu2 (C2/m) -0.089, +2369
K7RbO2 (Cmmm) -0.636, +2370
Ta4O5 (P42/nmc) -2.410, +2370
Rb16O3 (F222) -0.444, +2374
K12RbAu7 (R-3) -0.061, +2389
Rb6O (P63/m) -0.467, +2400
K4Rb5Au4 (I4/m) -0.041, +2414
KRb4Au2 (R-3m) -0.029, +2422
K8Au2O (C2/m) -0.341, +2430
K6AuO (C2/m) -0.427, +2432
KRb7Au3 (Cm) -0.026, +2444
K7Rb2O2 (C2/m) -0.589, +2447
K2Au (C2/m) -0.088, +2448
Rb3Au (Cmcm) -0.045, +2459
K5Rb5O2 (C2/m) -0.524, +2459
K2Rb3Au2 (C2/m) -0.046, +2472
K4Rb3Au3 (I-43d) -0.048, +2475
K2Au (I4/mcm) -0.061, +2475
K8RbO2 (C2/m) -0.602, +2476
Rb13O2 (P-1) -0.420, +2479
Rb19O3 (Fm-3c) -0.409, +2480
K3Rb2O (Cmcm) -0.530, +2492
K9O2 (P21/m) -0.622, +2498
KRb5O (C2/c) -0.434, +2499
K5Rb2Au3 (Cmc21) -0.048, +2522
Rb7O (P-6m2) -0.402, +2524
KRb5Au2 (Immm) -0.029, +2532
K3Rb2Au2 (C2/m) -0.047, +2537
K12RbAu6 (Im-3) -0.040, +2539
KRb2Au (Cmcm) -0.046, +2574
KRb6O (C2/c) -0.400, +2584
K4RbAu2 (P21/m) -0.043, +2608
TaAu3 (P4/mmm) -0.065, +2611
K7Au3 (P63mc) -0.046, +2617
K11RbAu5 (C2/m) -0.036, +2623
Rb4Au (Cmmm) -0.023, +2647
K5Au2 (C2/c) -0.060, +2658
K4Rb2O (I4/mmm) -0.468, +2666
K12RbAu5 (Immm) -0.040, +2682
K2RbAu (Cmcm) -0.049, +2688
KRb7Au2 (Cmmm) 0.000, +2716
K3Rb4O (Pmmn) -0.378, +2723
K2Rb6O (I4/mmm) -0.341, +2734
K5RbO (Immm) -0.464, +2736
K8Au3 (Pm-3m) -0.025, +2742
KRb3Au (Cm) -0.018, +2745
K4Rb3O (Imm2) -0.404, +2755
K4Rb3Au2 (C2/c) -0.032, +2772
K6O (P63/m) -0.488, +2779
K3Au (Cmcm) -0.053, +2801
K13O2 (P-1) -0.443, +2860
Rb13Au2 (P-1) -0.015, +2877
K3RbAu (P-1) -0.040, +2910
K7O (P-6m2) -0.414, +2920
K6Rb2O (C2/m) -0.349, +2934
K7RbAu2 (Cmmm) 0.000, +2998
K4Au (Ibam) -0.027, +3017
K7Rb3Au2 (Cmmm) -0.008, +3046
K3Rb3Au (R-3) -0.014, +3048
K2Rb6Au (Fm-3m) -0.013, +3058
K8RbAu2 (C2/m) -0.002, +3068
K4RbAu (C2/m) -0.023, +3070
K8Rb3Au2 (P2/m) -0.019, +3092
K9Au2 (P21/c) -0.017, +3096
K5Au (Pmma) -0.017, +3154
TaO (Pm-3m) -2.156, +3216
K13Au2 (P-1) -0.005, +3292
Rb (Fm-3m) 0.000, +3338
Rb (I4/mmm) 0.000, +3338
Rb (Im-3m) 0.001, +3338
Rb (P-1) 0.001, +3339

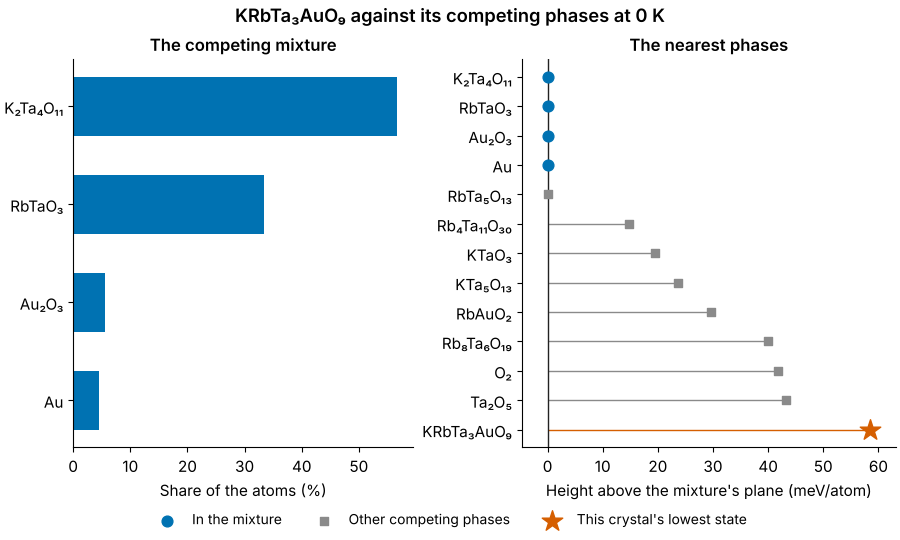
At 0 K the lowest state of KRbTa3AuO9 lies 58.5 meV/atom above the lowest mixture of the competing phases that were tried, which by shares of the atoms is 57% K2Ta4O11, 33% RbTaO3, 5.6% Au2O3 and 4.4% Au. On the right, the lowest form of each nearby phase is set against a plane through the mixture's energies. With fewer phases than elements that plane isn't unique, so the other phases' heights depend on its choice.

## The polymorphs against temperature

A polymorph is one ordered structure, or one framework with all its orderings, and states of nearly the same structure count as one. Its free energy is its static energy, with the free energy of its own orderings if it has any, plus harmonic vibrations, which for a framework are interpolated between those of up to three orderings. The symmetry copies of a framework's lowest ordering don't count as entropy in it. Polymorphs don't mix: at each temperature the crystal takes the one of lowest free energy. The harmonic estimate flatters floppy frameworks, above all when hot, and knows nothing of melting. Orderings are worked out for only a few frameworks at most, so any other polymorph has no entropy of mixing, and its free energy is an upper bound.

The polymorphs in order of free energy at 300 K, with the space group (at a tolerance of its own, so it can differ from the other tables') and the volume in Å³/atom of the lowest state, and the energy in meV per atom above the products: static, and then the free energy at 100, 300, 600 and 900 K:
F1, P-1, 15.54: +58.5; +57.6, +61.1, +64.9, +68.1 (orderings of one framework)
S25, P-1, 15.65: +61.5; +61.5, +66.3, +73.3, +80.0
S45, P-1, 15.63: +62.8; +62.7, +67.4, +74.1, +80.6
S91, P1, 15.60: +64.9; +64.8, +69.4, +76.1, +82.6
S195, P1, 15.63: +67.3; +66.7, +70.8, +76.7, +82.3 (vibrations borrowed from the most alike state)
S281, P1, 15.71: +69.3; +68.4, +72.3, +77.9, +83.1 (vibrations borrowed from the most alike state)
S451, P1, 15.53: +71.5; +70.3, +73.7, +78.5, +82.9 (vibrations borrowed from the most alike state)
S847, P1, 15.89: +74.7; +76.5, +81.7, +90.3, +98.8
S1445, P1, 14.82: +97.7; +96.7, +100.5, +105.9, +111.0 (vibrations borrowed from the most alike state)
F2, P1, 12.68: +131.7; +126.5, +128.8, +127.7, +126.1 (orderings of one framework)

Would KRbTa3AuO9 split into other compounds? At each temperature in K, its lowest polymorph, that polymorph's free energy in meV per atom above the products', so that it splits where this is positive, and the reaction:
0 (static): S1, +58.5; 6 KRbTa3AuO9 → Au2O3 + 3 K2Ta4O11 + 6 RbTaO3 + 4 Au
100: F1, +57.6; 4 KRbTa3AuO9 → 2 K2Ta4O11 + 4 RbTaO3 + 4 Au + O2 (gas)
200: F1, +59.5; 4 KRbTa3AuO9 → 2 K2Ta4O11 + 4 RbTaO3 + 4 Au + O2 (gas)
300: F1, +61.1; 4 KRbTa3AuO9 → 2 K2Ta4O11 + 4 RbTaO3 + 4 Au + O2 (gas)
450: F1, +63.2; 4 KRbTa3AuO9 → 2 K2Ta4O11 + 4 RbTaO3 + 4 Au + O2 (gas)
600: F1, +64.9; 4 KRbTa3AuO9 → 2 K2Ta4O11 + 4 RbTaO3 + 4 Au + O2 (gas)
750: F1, +66.5; 4 KRbTa3AuO9 → 2 K2Ta4O11 + 4 RbTaO3 + 4 Au + O2 (gas)
900: F1, +68.1; 4 KRbTa3AuO9 → 2 K2Ta4O11 + 4 RbTaO3 + 4 Au + O2 (gas)

In this potential, at 100, 200, 300, 450, 600, 750 and 900 K KRbTa3AuO9 is unstable, and would split into Au, K2Ta4O11, RbTaO3 and O2 gas. The products are the lowest mixture of the competing phases at each temperature, as ordered harmonic solids or ideal gases at 1 bar. There are no liquids, so a temperature at which a gas appears is rough. They form no solid solutions, which flatters a hot crystal. Nothing here says how fast it would split. RbTaO3 had over 1% of imaginary modes in a small supercell, which were counted as real, so the products' free energy is rough.

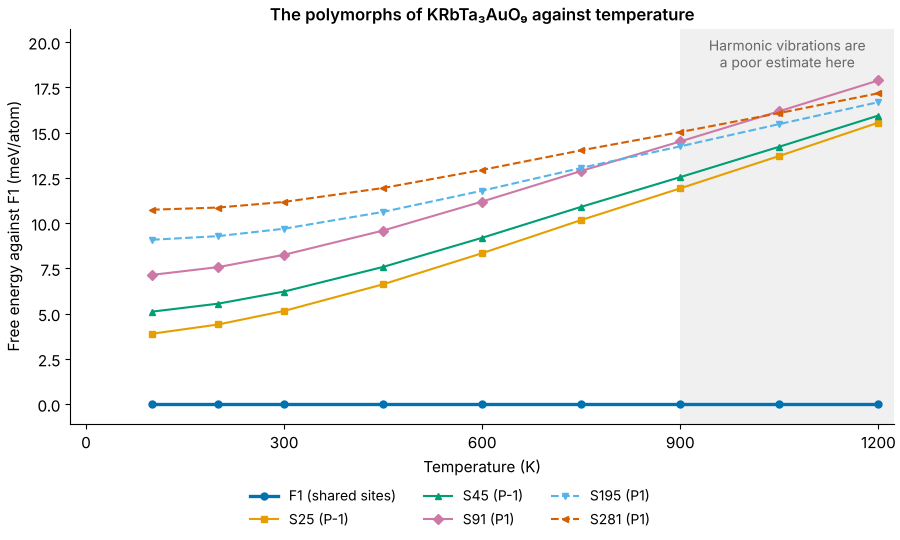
The free energies of the 6 polymorphs that come nearest to the lowest at some temperature up to 900 K, each with harmonic vibrations and any orderings of its own. The lowest is F1 from 100 to 900 K. The next is S25 at 300 K, 5.1 meV/atom higher, and S25 at 900 K, 11.9 meV/atom higher. Dashed lines are rough: S195 and S281 have a like state's vibrations.

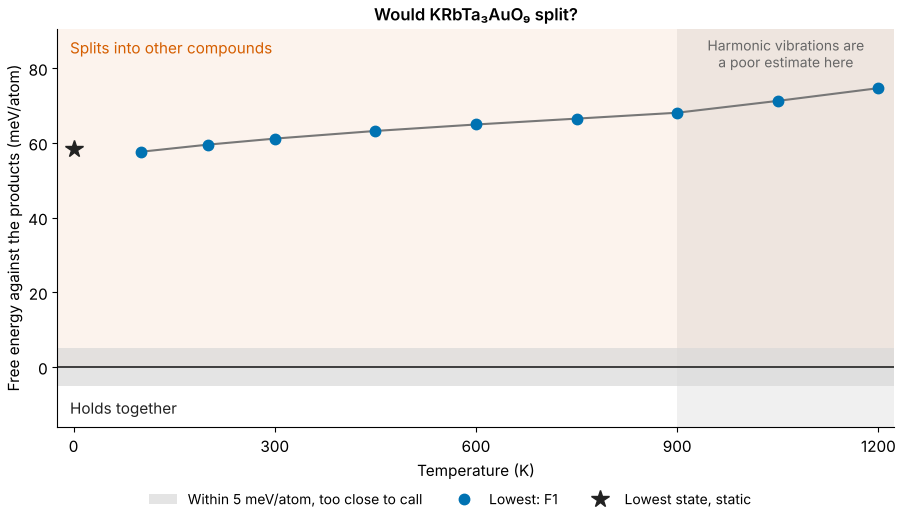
The free energy of the lowest polymorph against the lowest products at each temperature, in the learned potential with harmonic vibrations on both sides. It lies at +61.1 meV/atom at 300 K and +68.1 at 900 K. The products are Au, K2Ta4O11, RbTaO3 and O2 gas at 300 K, and the same at 900 K. By 1200 K they are Au, KTaO3, Rb4Ta11O30, RbTaO3 and O2 gas. They form no solid solutions, and nothing is allowed to melt.
